# The statistical mechanics of Os5Pd3

Os5Pd3 is treated as an alloy, with no charges. This works out the orderings within each of its polymorphs, which polymorph is lowest at each temperature, and whether it would split into other compounds. These energies come from a learned interatomic potential, not from DFT, and are for static structures at zero pressure. Heights are in meV per atom above the lowest state that the search found. A structure is given by its space group, its conventional cell in Å and degrees, and one atom of each site, with its Wyckoff position and fractional coordinates. Wave vectors and meshes refer to the primitive cell that was calculated, which isn't always the one printed. An atom's neighbours are those within 1.2 times the distance of its nearest, with each distance scaled by the two atoms' covalent radii, and any within the sum of those radii.

## Exchanges

The energy in eV to exchange two atoms and relax, from the cheapest to the dearest exchange tried:
In S1, in a cell of 64 atoms: Pd with Os, 1.13 to 2.10.
In S2, in a cell of 64 atoms: Pd with Os, 1.27 to 2.25.
In S3, in a cell of 64 atoms: Pd with Os, 1.29 to 2.08.
In S4, in a cell of 64 atoms: Pd with Os, 1.34 to 2.15.
In S5, in a cell of 64 atoms: Pd with Os, 1.34 to 2.07.
In S6, in a cell of 64 atoms: Pd with Os, 1.32 to 2.04.
In S7, in a cell of 64 atoms: Pd with Os, 1.28 to 2.00.
In S8, in a cell of 64 atoms: Pd with Os, 0.68 to 1.51.
In S9, in a cell of 64 atoms: Pd with Os, 1.33 to 2.08.
In S10, in a cell of 64 atoms: Pd with Os, 0.98 to 2.05.
In S11, in a cell of 64 atoms: Pd with Os, 1.32 to 2.10.
In S12, in a cell of 64 atoms: Pd with Os, 0.99 to 2.22.

## Competing phases

6 phases of these elements were relaxed in the same potential. They are known or predicted structures, some with an element swapped. The lowest mixture of them with the composition Os5Pd3, by shares of the atoms, with formation energies in eV per atom:
0.3750 of Pd (Fm-3m), 0.0000
0.6250 of Os (P63/mmc), 0.0000
The mixture's formation energy is 0.0000 and that of the lowest state of Os5Pd3 is 0.0206 eV per atom, so the crystal lies 20.6 meV/atom above the mixture at 0 K, without zero-point energy. At 0 K in this potential, Os5Pd3 is unstable against decomposition into Pd and Os. A competing phase that the list lacks would raise that height.

Other phases, with the space group that each started in, its formation energy in eV per atom and its height in meV per atom above that mixture's plane:
Pd (P63/mmc) 0.015, +15
Pd (P63/mmc) 0.030, +30
Os (Fm-3m) 0.140, +140
Os (P21/c) 0.266, +266

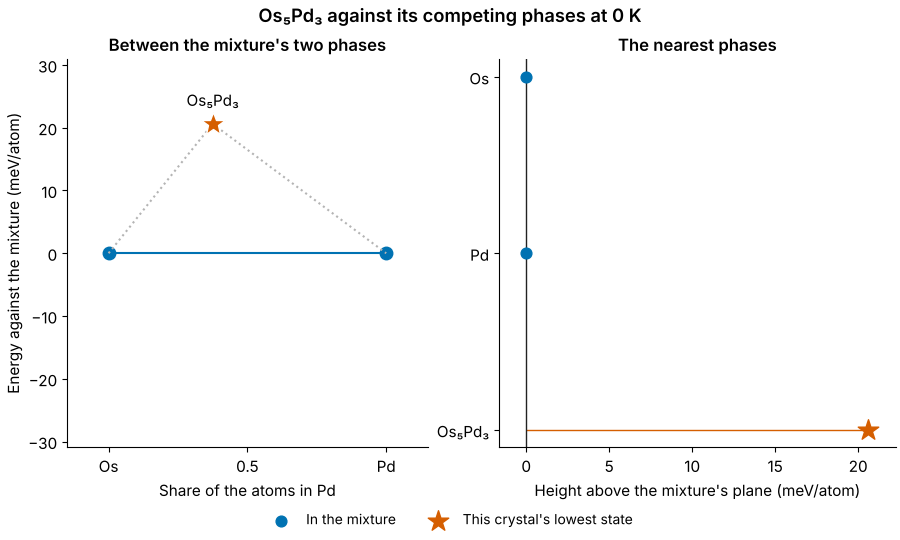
At 0 K the lowest state of Os5Pd3 lies 20.6 meV/atom above the lowest mixture of the competing phases that were tried, which by shares of the atoms is 62% Os and 38% Pd. On the right, the lowest form of each nearby phase is set against a plane through the mixture's energies.

## The polymorphs against temperature

A polymorph is one ordered structure, or one framework with all its orderings, and states of nearly the same structure count as one. Its free energy is its static energy, with the free energy of its own orderings if it has any, plus harmonic vibrations, which for a framework are interpolated between those of up to three orderings. The symmetry copies of a framework's lowest ordering don't count as entropy in it. Polymorphs don't mix: at each temperature the crystal takes the one of lowest free energy. The harmonic estimate flatters floppy frameworks, above all when hot, and knows nothing of melting. Orderings are worked out for only a few frameworks at most, so any other polymorph has no entropy of mixing, and its free energy is an upper bound.

The polymorphs in order of free energy at 300 K, with the space group (at a tolerance of its own, so it can differ from the other tables') and the volume in Å³/atom of the lowest state, and the energy in meV per atom above the products: static, and then the free energy at 100, 300, 600 and 900 K:
S1, R3m, 14.23: +20.6; +20.8, +21.1, +21.6, +22.0
S2, R3m, 14.23: +21.7; +21.8, +22.0, +22.3, +22.6
S3, R-3m, 14.24: +23.8; +23.8, +23.9, +24.0, +24.1
S4, P3m1, 14.24: +24.9; +24.8, +24.8, +24.7, +24.6
S5, R3m, 14.24: +25.0; +25.0, +25.0, +25.0, +25.0
S6, R3m, 14.25: +29.3; +29.1, +28.8, +28.3, +27.8
S7, R-3m, 14.24: +29.5; +29.3, +29.1, +28.7, +28.3
S8, Cm, 14.23: +29.6; +29.7, +29.9, +30.2, +30.5
S9, R3m, 14.24: +31.4; +31.3, +31.1, +30.8, +30.5
S10, R3m, 14.23: +33.1; +32.9, +32.7, +32.2, +31.8
S11, R3m, 14.24: +33.9; +33.6, +33.3, +32.8, +32.2
S12, R3m, 14.24: +36.0; +35.6, +35.1, +34.2, +33.4

Would Os5Pd3 split into other compounds? At each temperature in K, its lowest polymorph, that polymorph's free energy in meV per atom above the products', so that it splits where this is positive, and the reaction:
0 (static): S1, +20.6; Os5Pd3 → 3 Pd + 5 Os
100: S1, +20.8; Os5Pd3 → 3 Pd + 5 Os
200: S1, +20.9; Os5Pd3 → 3 Pd + 5 Os
300: S1, +21.1; Os5Pd3 → 3 Pd + 5 Os
450: S1, +21.3; Os5Pd3 → 3 Pd + 5 Os
600: S1, +21.6; Os5Pd3 → 3 Pd + 5 Os
750: S1, +21.8; Os5Pd3 → 3 Pd + 5 Os
900: S1, +22.0; Os5Pd3 → 3 Pd + 5 Os

In this potential, at 100, 200, 300, 450, 600, 750 and 900 K Os5Pd3 is unstable, and would split into Os and Pd. The products are the lowest mixture of the competing phases at each temperature, as ordered harmonic solids or ideal gases at 1 bar. There are no liquids, so a temperature at which a gas appears is rough. They form no solid solutions, which flatters a hot crystal. Nothing here says how fast it would split.

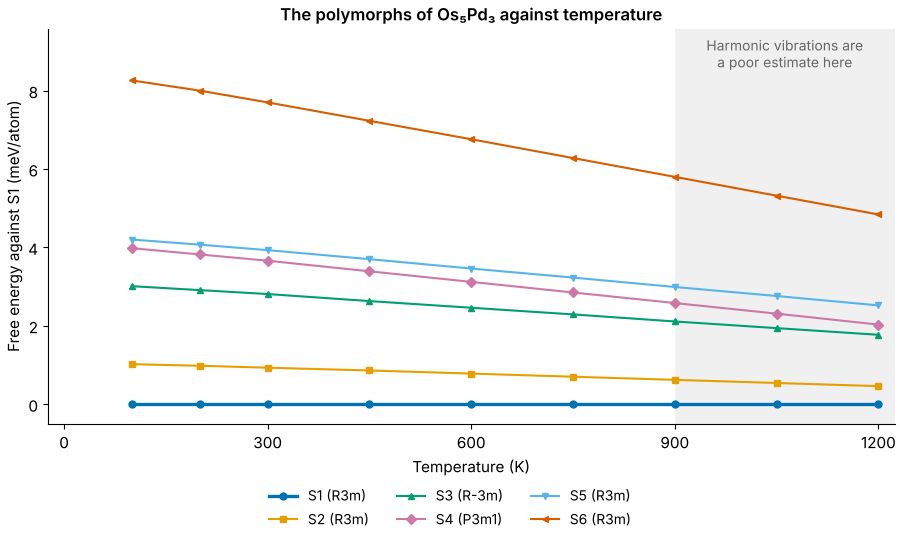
The free energies of the 6 polymorphs that come nearest to the lowest at some temperature up to 900 K, each with harmonic vibrations and any orderings of its own. The lowest is S1 from 100 to 900 K. The next is S2 at 300 K, 0.9 meV/atom higher, and S2 at 900 K, 0.6 meV/atom higher.

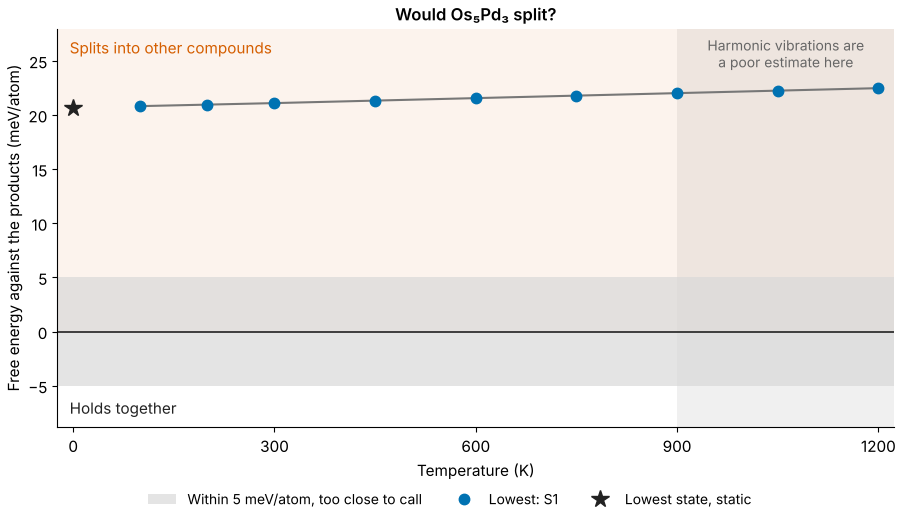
The free energy of the lowest polymorph against the lowest products at each temperature, in the learned potential with harmonic vibrations on both sides. It lies at +21.1 meV/atom at 300 K and +22.0 at 900 K. The products are Os and Pd at 300 K, and the same at 900 K. They form no solid solutions, and nothing is allowed to melt.
